# Charges and bonding: Eu3LuMg, polymorph F2

Eu3LuMg is treated as an alloy, with no charges.

Values are for ordering F2-1 (Aem2) alone. It stands for 100% of this polymorph's weight at 300 K, which includes any orderings that have no DFT of their own.

Bader's analysis divides space at the surfaces across which the electron density has no gradient, so that each nucleus has a basin. The basins were found in the density of all electrons, rebuilt from the projector-augmented waves, with the weights of Yu and Trinkle in critic2. The smooth valence density was then added up in them, since a grid can't resolve the cusps at the nuclei.

The cell has 30 atoms, and these vectors in Å, which fix the axes x, y and z and all fractional coordinates: a₁ = (0.0000, -5.5043, 0.0000); a₂ = (5.6963, 0.0000, 0.0000); a₃ = (0.0000, 2.7521, 33.3551). The density is that of r²SCAN+rVV10 in VASP at 600 eV, on a 4×4×1 mesh of k-points, and is tabulated on a grid of 96×96×576 points. A Hubbard U − J of 3.2 eV on the f shell of Eu is added, as calculated in VASP for this composition, chosen within the range tried to match HSE06's moment, and the structure is kept as it was relaxed, without a U and with the relaxation's own spins. That relaxation ended with no gap. The spins are in the lowest collinear order that was found for a cell of 30 atoms, with opposed sublattices.

```
       N       E                     dE             d eps       ncg     rms          rms(c)
DAV:   1    -0.939099007523E+03   -0.93910E+03   -0.23511E-03 19980   0.335E-01    0.129E-01
DAV:   2    -0.939099010357E+03   -0.28340E-05   -0.97538E-04 20115   0.202E-01    0.986E-02
DAV:   3    -0.939099094821E+03   -0.84464E-04   -0.12480E-03 19050   0.132E-01    0.111E-01
DAV:   4    -0.939098972601E+03    0.12222E-03   -0.67050E-04 17025   0.972E-02    0.393E-02
DAV:   5    -0.939098977677E+03   -0.50765E-05   -0.84881E-05 16755   0.351E-02
   1 F= -.93909898E+03 E0= -.93902317E+03  d E =-.151615E+00  mag=   -12.7706
```

This is critic2's table, with the atoms in order of atomic number. Volumes are in bohr³, each of 0.14818 Å³. The last column has the valence electrons in each basin, and the columns cp, ncp and mult, which label the sites, aren't used. Nor are Pop and Lap, the sums of the whole density and its Laplacian, which the cusps spoil.

```
* Integrated atomic properties
# Integrable properties 1 to 4
# Id   cp   ncp   Name  Z   mult     Volume            Pop             Lap          electrons
  1    1    1      Mg   12  --   2.53401570E+02  1.29291285E+01 -3.61827196E-01  2.99783927E+00
  2    2    2      Mg   12  --   1.85631593E+02  1.25080399E+01 -5.42629793E-01  2.32992486E+00
  3    3    3      Mg   12  --   1.86936976E+02  1.24959935E+01 -3.96831813E-01  2.36201594E+00
  4    4    1      Mg   12  --   2.53401650E+02  1.29291281E+01 -3.61985907E-01  2.99783610E+00
  5    5    2      Mg   12  --   1.85630157E+02  1.25080181E+01 -5.42605141E-01  2.32990669E+00
  6    6    3      Mg   12  --   1.86937362E+02  1.24959988E+01 -3.96414659E-01  2.36202264E+00
  7    7    4      Eu   63  --   2.18770519E+02  6.07728482E+01 -8.26482529E-01  1.64877264E+01
  8    8    5      Eu   63  --   2.79952809E+02  6.09474585E+01  2.77497867E-01  1.69837173E+01
  9    9    6      Eu   63  --   2.84536129E+02  6.12981250E+01 -2.23454265E+00  1.70136888E+01
  10   10   7      Eu   63  --   2.80208923E+02  6.04820871E+01 -5.41707530E-01  1.69792037E+01
  11   11   8      Eu   63  --   2.79741391E+02  7.40779707E+01  1.17604019E+00  1.70007496E+01
  12   12   9      Eu   63  --   2.26143207E+02  6.05041537E+01  8.37462028E-01  1.65371329E+01
  13   13   10     Eu   63  --   2.84299179E+02  6.68320961E+01  2.37800924E+00  1.70041873E+01
  14   14   11     Eu   63  --   2.21868171E+02  6.04522898E+01  1.05011013E+00  1.65193786E+01
  15   15   12     Eu   63  --   2.21501844E+02  5.98291127E+01 -7.00429853E-01  1.65175307E+01
  16   16   4      Eu   63  --   2.18771427E+02  6.07728551E+01 -8.36200320E-01  1.64877328E+01
  17   17   5      Eu   63  --   2.79940046E+02  6.09473402E+01  2.66117905E-01  1.69835974E+01
  18   18   6      Eu   63  --   2.84535990E+02  6.12981276E+01 -2.23418612E+00  1.70136831E+01
  19   19   7      Eu   63  --   2.80202608E+02  6.04820273E+01 -5.45487680E-01  1.69791484E+01
  20   20   8      Eu   63  --   2.79740781E+02  7.40779610E+01  1.16764535E+00  1.70007478E+01
  21   21   9      Eu   63  --   2.26145270E+02  6.05041712E+01  8.52166373E-01  1.65371524E+01
  22   22   10     Eu   63  --   2.84300771E+02  6.68321127E+01  2.37709957E+00  1.70042021E+01
  23   23   11     Eu   63  --   2.21869843E+02  6.04523083E+01  1.05023556E+00  1.65193961E+01
  24   24   12     Eu   63  --   2.21503594E+02  5.98291303E+01 -7.00440252E-01  1.65175479E+01
  25   25   13     Lu   71  --   1.95478632E+02  6.88687878E+01 -3.12119985E-02  2.49114137E+01
  26   26   14     Lu   71  --   1.96747940E+02  6.79977553E+01  5.42091460E-01  2.49377701E+01
  27   27   15     Lu   71  --   1.91733053E+02  7.66116739E+01 -7.66388583E-01  2.50552300E+01
  28   28   13     Lu   71  --   1.95477360E+02  6.88687661E+01 -3.11986093E-02  2.49113907E+01
  29   29   14     Lu   71  --   1.96748554E+02  6.79977670E+01  5.42199867E-01  2.49377826E+01
  30   30   15     Lu   71  --   1.91733809E+02  7.66116916E+01 -7.66726535E-01  2.50552399E+01
  31    --   --    ??   --  --   8.07470382E+00  1.39102010E-01  2.06562608E-02  1.38619379E-01
  32    --   --    ??   --  --   8.07511928E+00  1.39109627E-01  2.06523799E-02  1.38626976E-01
  33    --   --    ??   --  --   1.19686076E+01  2.07554440E-01  1.29630945E-01  2.06845345E-01
  34    --   --    ??   --  --   1.19694391E+01  2.07569338E-01  1.29608686E-01  2.06860406E-01
  35    --   --    ??   --  --   2.16775215E-01  2.12923427E-03  2.95189073E-06  2.12974655E-03
  36    --   --    ??   --  --   2.16802964E-01  2.12950458E-03  2.94164488E-06  2.13003809E-03
  37    --   --    ??   --  --   6.45340414E-01  6.25722110E-03  3.53965934E-05  6.25768656E-03
  38    --   --    ??   --  --   6.45262966E-01  6.25646827E-03  3.53611465E-05  6.25694833E-03
  39    --   --    ??   --  --   5.01468392E-01  4.82892410E-03 -1.26474012E-06  4.82990059E-03
  40    --   --    ??   --  --   5.01583164E-01  4.83003434E-03 -1.28139737E-06  4.83101092E-03
  41    --   --    ??   --  --   4.02112686E-01  3.85626913E-03 -3.93849197E-07  3.85702713E-03
  42    --   --    ??   --  --   4.02396697E-01  3.85900250E-03 -3.58049182E-07  3.85976537E-03
------------------------------------------------------------------------------------------------
  Sum                            7.05751077E+03  1.63394241E+03 -1.17357053E-10  4.68000000E+02
```

critic2 took 11.1 s, reading the grids included, with 16 threads (AMD EPYC).

The basins hold 468.000 of the cell's 468 valence electrons, and fill 1045.82 of its 1045.82 Å³. An atom's charge is the valence count that the calculation gives it, less the electrons N in its basin. Its radius is that of a sphere of the basin's volume.

The moments are sums of VASP's spin density in soft-edged spheres round the atoms, as large as can be without overlapping (radii Eu 1.52 Å, Lu 1.46 Å). They miss the spin between the spheres, so they can lie below VASP's projected moments.

| Site | Atoms | Fractional position | Valence | N | Charge (e) | Volume (Å³) | Radius (Å) | Moment in a sphere (μB) |
| --- | --- | --- | --- | --- | --- | --- | --- | --- |
| Eu1 | 2 | 0.290 0.752 0.081 | 17 | 16.488 | +0.512 | 32.42 | 1.98 | -7.11, -7.11 |
| Eu2 | 2 | 0.131 0.750 0.761 | 17 | 16.984 | +0.016 | 41.48 | 2.15 | +7.23, +7.23 |
| Eu3 | 2 | 0.671 0.750 0.841 | 17 | 17.014 | -0.014 | 42.16 | 2.16 | +7.14, +7.14 |
| Eu4 | 2 | 0.591 0.753 0.681 | 17 | 16.979 | +0.021 | 41.52 | 2.15 | +7.23, +7.23 |
| Eu5 | 2 | 0.751 0.750 0.002 | 17 | 17.001 | -0.001 | 41.45 | 2.15 | -7.24, -7.24 |
| Eu6 | 2 | 0.051 0.732 0.602 | 17 | 16.537 | +0.463 | 33.51 | 2.00 | +7.16, +7.16 |
| Eu7 | 2 | 0.211 0.750 0.922 | 17 | 17.004 | -0.004 | 42.13 | 2.16 | -7.13, -7.13 |
| Eu8 | 2 | 0.889 0.731 0.277 | 17 | 16.519 | +0.481 | 32.88 | 1.99 | -7.16, -7.16 |
| Eu9 | 2 | 0.349 0.755 0.198 | 17 | 16.517 | +0.483 | 32.82 | 1.99 | -7.16, -7.16 |
| Lu1 | 2 | 0.996 0.688 0.492 | 25 | 24.911 | +0.089 | 28.97 | 1.91 | +0.18, +0.18 |
| Lu2 | 2 | 0.943 0.688 0.386 | 25 | 24.938 | +0.062 | 29.16 | 1.91 | +0.10, +0.10 |
| Lu3 | 2 | 0.470 0.815 0.439 | 25 | 25.055 | -0.055 | 28.41 | 1.89 | +0.19, +0.19 |
| Mg1 | 2 | 0.820 0.743 0.139 | 2 | 2.998 | -0.998 | 37.55 | 2.08 | -0.01, -0.01 |
| Mg2 | 2 | 0.520 0.803 0.539 | 2 | 2.330 | -0.330 | 27.51 | 1.87 | +0.04, +0.04 |
| Mg3 | 2 | 0.419 0.803 0.339 | 2 | 2.362 | -0.362 | 27.70 | 1.88 | +0.01, +0.01 |

The density also has 12 maxima away from the nuclei, whose 0.73 electrons a cell belong to no atom here. The largest holds 0.21.

For an error bar the charges were found again in r²SCAN+U with lighter settings: 500 eV, a 2×2×1 mesh, a grid of 80×80×480 points and no rVV10.

```
* Integrated atomic properties
# Integrable properties 1 to 4
# Id   cp   ncp   Name  Z   mult     Volume            Pop             Lap          electrons
  1    1    1      Mg   12  --   2.57759090E+02  1.28559187E+01 -3.08060971E+00  3.03456868E+00
  2    2    2      Mg   12  --   1.94647166E+02  1.24665982E+01 -2.76365867E-01  2.48535036E+00
  3    3    3      Mg   12  --   1.94422112E+02  1.23052396E+01  9.36941435E-02  2.48769149E+00
  4    4    1      Mg   12  --   2.57759090E+02  1.28559187E+01 -3.08060975E+00  3.03456868E+00
  5    5    2      Mg   12  --   1.94647166E+02  1.24665982E+01 -2.76365865E-01  2.48535036E+00
  6    6    3      Mg   12  --   1.94422112E+02  1.23052396E+01  9.36941389E-02  2.48769149E+00
  7    7    4      Eu   63  --   2.23195461E+02  6.21700714E+01  2.78402717E+00  1.65377499E+01
  8    8    5      Eu   63  --   2.79122122E+02  5.98271594E+01 -7.47230215E-03  1.69740328E+01
  9    9    6      Eu   63  --   2.84927776E+02  6.36272435E+01  5.36376766E+00  1.70191494E+01
  10   10   7      Eu   63  --   2.85628488E+02  6.26131056E+01 -3.65547689E+00  1.70270982E+01
  11   11   8      Eu   63  --   2.75848061E+02  1.57566118E+02 -1.26465257E+01  1.69605423E+01
  12   12   9      Eu   63  --   2.23756475E+02  6.07893254E+01  1.42526470E+00  1.65169251E+01
  13   13   10     Eu   63  --   2.69412199E+02  6.20572039E+01 -5.60368478E+00  1.68661698E+01
  14   14   11     Eu   63  --   2.21172370E+02  6.15199667E+01 -8.12663784E-01  1.65089156E+01
  15   15   12     Eu   63  --   2.18272098E+02  6.08853357E+01 -3.48606289E-01  1.64853993E+01
  16   16   4      Eu   63  --   2.23195461E+02  6.21700714E+01  2.78402721E+00  1.65377499E+01
  17   17   5      Eu   63  --   2.79122122E+02  5.98271594E+01 -7.47236987E-03  1.69740328E+01
  18   18   6      Eu   63  --   2.84927776E+02  6.36272435E+01  5.36376777E+00  1.70191494E+01
  19   19   7      Eu   63  --   2.85628488E+02  6.26131056E+01 -3.65547688E+00  1.70270982E+01
  20   20   8      Eu   63  --   2.75848061E+02  1.57566118E+02 -1.26465257E+01  1.69605423E+01
  21   21   9      Eu   63  --   2.23756475E+02  6.07893254E+01  1.42526470E+00  1.65169251E+01
  22   22   10     Eu   63  --   2.69412199E+02  6.20572039E+01 -5.60368479E+00  1.68661698E+01
  23   23   11     Eu   63  --   2.21172370E+02  6.15199667E+01 -8.12663779E-01  1.65089156E+01
  24   24   12     Eu   63  --   2.18272098E+02  6.08853357E+01 -3.48606286E-01  1.64853993E+01
  25   25   13     Lu   71  --   1.98356297E+02  7.27635935E+01  1.04134045E-02  2.49636939E+01
  26   26   14     Lu   71  --   1.99937142E+02  6.66913151E+01  5.44584365E-01  2.49966672E+01
  27   27   15     Lu   71  --   1.90648348E+02  6.82916134E+01 -7.53214667E-01  2.50300670E+01
  28   28   13     Lu   71  --   1.98356297E+02  7.27635935E+01  1.04134006E-02  2.49636939E+01
  29   29   14     Lu   71  --   1.99937142E+02  6.66913151E+01  5.44584355E-01  2.49966672E+01
  30   30   15     Lu   71  --   1.90648348E+02  6.82916134E+01 -7.53214665E-01  2.50300670E+01
  31    --   --    ??   --  --   1.35464981E+00  1.25947213E-02  7.57273286E+00  1.26020979E-02
  32    --   --    ??   --  --   1.35464981E+00  1.25947213E-02  7.57273279E+00  1.26020978E-02
  33    --   --    ??   --  --   7.15990983E-01  6.65782635E-03  6.58061692E+00  6.66206820E-03
  34    --   --    ??   --  --   7.15990982E-01  6.65782634E-03  6.58061691E+00  6.66206819E-03
  35    --   --    ??   --  --   2.50266950E+00  2.30446831E-02  1.02535520E+00  2.30366124E-02
  36    --   --    ??   --  --   2.50266950E+00  2.30446831E-02  1.02535520E+00  2.30366124E-02
  37    --   --    ??   --  --   1.31738264E+00  1.21380804E-02  1.76740483E-01  1.21345171E-02
  38    --   --    ??   --  --   1.31738264E+00  1.21380804E-02  1.76740482E-01  1.21345171E-02
  39    --   --    ??   --  --   1.66313470E+00  1.49438234E-02  1.43683286E-01  1.49424438E-02
  40    --   --    ??   --  --   1.66313470E+00  1.49438234E-02  1.43683288E-01  1.49424438E-02
  41    --   --    ??   --  --   1.52615780E+00  1.37250853E-02  1.10817369E+00  1.37240999E-02
  42    --   --    ??   --  --   1.52615780E+00  1.37250853E-02  1.10817370E+00  1.37241000E-02
  43    --   --    ??   --  --   6.78666387E-01  6.12399796E-03  1.69010471E-01  6.12086096E-03
  44    --   --    ??   --  --   6.78666387E-01  6.12399796E-03  1.69010471E-01  6.12086095E-03
  45    --   --    ??   --  --   1.89152879E+00  1.67455792E-02  1.86555679E-01  1.67617278E-02
  46    --   --    ??   --  --   1.89152879E+00  1.67455792E-02  1.86555680E-01  1.67617278E-02
------------------------------------------------------------------------------------------------
  Sum                            7.05751077E+03  1.79307156E+03 -4.12046230E-11  4.68000011E+02
```

critic2 took 7.7 s, reading the grids included, with 16 threads (AMD EPYC).

The error bar is the size of the change in each element's mean. It covers the settings, but neither the functional nor the choice of how to divide space.

| Element | First run (e) | Lighter settings (e) | ± |
| --- | --- | --- | --- |
| Eu | +0.217 | +0.234 | 0.016 |
| Lu | +0.032 | +0.003 | 0.029 |
| Mg | -0.563 | -0.669 | 0.106 |

Hirshfeld's rule divides space otherwise. It shares the density at each point among the atoms in proportion to their free, neutral densities, and usually gives smaller charges. Here it was applied to the smooth valence density of the first run.

```
* Integrated atomic properties
# Integrable properties 1 to 4
# Id   cp   ncp   Name  Z   mult     Volume            Pop             Lap          electrons
  1    1    1      Mg   12  --   1.62899872E+02  1.19035876E+01 -5.89439069E-02  2.03833779E+00
  2    2    2      Mg   12  --   1.49059472E+02  1.21697526E+01  3.98413362E-02  2.06948860E+00
  3    3    3      Mg   12  --   1.48373403E+02  1.21256060E+01  3.99608404E-02  2.07030227E+00
  4    4    1      Mg   12  --   1.62899872E+02  1.19035875E+01 -5.89448467E-02  2.03833642E+00
  5    5    2      Mg   12  --   1.49059472E+02  1.21697524E+01  3.98416047E-02  2.06949002E+00
  6    6    3      Mg   12  --   1.48373403E+02  1.21256051E+01  3.99610685E-02  2.07030198E+00
  7    7    4      Eu   63  --   2.65510101E+02  6.12985126E+01  3.29876137E-02  1.69809509E+01
  8    8    5      Eu   63  --   2.82239578E+02  6.09673230E+01 -2.40677501E-03  1.70035859E+01
  9    9    6      Eu   63  --   2.82930671E+02  6.12839320E+01  3.73146874E-03  1.69994791E+01
  10   10   7      Eu   63  --   2.81535918E+02  6.04978911E+01  9.62581719E-03  1.69943644E+01
  11   11   8      Eu   63  --   2.79812423E+02  7.40797757E+01 -9.96157184E-03  1.70016496E+01
  12   12   9      Eu   63  --   2.67745309E+02  6.09782215E+01  5.22252842E-02  1.69858898E+01
  13   13   10     Eu   63  --   2.83180461E+02  6.68244886E+01  2.61952322E-03  1.69965691E+01
  14   14   11     Eu   63  --   2.64296239E+02  6.09415089E+01  5.80701645E-02  1.69820779E+01
  15   15   12     Eu   63  --   2.65561265E+02  6.03268761E+01  3.07198448E-02  1.69827725E+01
  16   16   4      Eu   63  --   2.65510101E+02  6.12985112E+01  3.29874646E-02  1.69809501E+01
  17   17   5      Eu   63  --   2.82239578E+02  6.09673215E+01 -2.40402105E-03  1.70035830E+01
  18   18   6      Eu   63  --   2.82930671E+02  6.12839358E+01  3.73087416E-03  1.69994757E+01
  19   19   7      Eu   63  --   2.81535918E+02  6.04978877E+01  9.62884191E-03  1.69943644E+01
  20   20   8      Eu   63  --   2.79812423E+02  7.40797723E+01 -9.96118040E-03  1.70016530E+01
  21   21   9      Eu   63  --   2.67745309E+02  6.09782227E+01  5.22278838E-02  1.69858923E+01
  22   22   10     Eu   63  --   2.83180461E+02  6.68244902E+01  2.61817251E-03  1.69965689E+01
  23   23   11     Eu   63  --   2.64296239E+02  6.09415099E+01  5.80692544E-02  1.69820776E+01
  24   24   12     Eu   63  --   2.65561265E+02  6.03268770E+01  3.07191672E-02  1.69827738E+01
  25   25   13     Lu   71  --   2.02430856E+02  6.89443487E+01 -7.74134094E-02  2.49432233E+01
  26   26   14     Lu   71  --   2.02055019E+02  6.80462101E+01 -7.61979974E-02  2.49423548E+01
  27   27   15     Lu   71  --   1.91124798E+02  7.65831673E+01 -4.48595596E-02  2.50089552E+01
  28   28   13     Lu   71  --   2.02430856E+02  6.89443497E+01 -7.74135999E-02  2.49432232E+01
  29   29   14     Lu   71  --   2.02055019E+02  6.80462102E+01 -7.61979658E-02  2.49423552E+01
  30   30   15     Lu   71  --   1.91124798E+02  7.65831711E+01 -4.48613893E-02  2.50089529E+01
------------------------------------------------------------------------------------------------
  Sum                            7.05751077E+03  1.63394241E+03  1.34390904E-09  4.68000000E+02
```

critic2 took 28.4 s, reading the grids included, with 16 threads (AMD EPYC).

| Element | Valence | Mean N | Hirshfeld charge (e) | Bader charge (e) |
| --- | --- | --- | --- | --- |
| Eu | 17 | 16.992 | +0.008 | +0.217 |
| Lu | 25 | 24.965 | +0.035 | +0.032 |
| Mg | 2 | 2.059 | -0.059 | -0.563 |

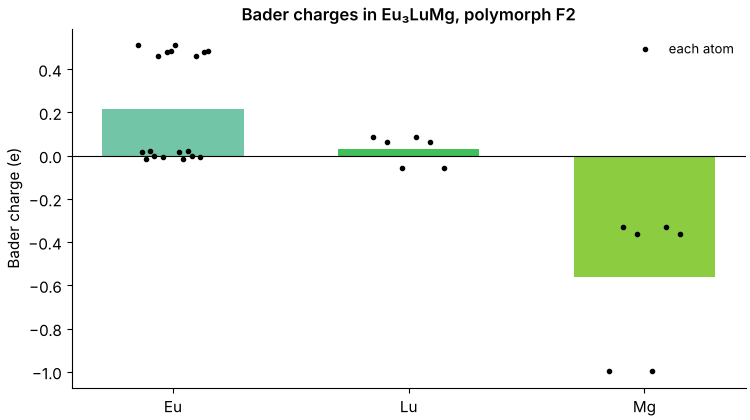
The Bader charge of each atom (dots) and each element's mean (bars).

Neighbours are pairs with no third atom in the sphere that they span, and within 1.2 times either atom's nearest distance, with each distance scaled by the two covalent radii. A contact with under a fifth of the density of the densest one between the same elements is left out, as is one whose line dips twice. Along each pair's straight line the density of all electrons was interpolated, and its least value found. That lies close to the bond critical point of an unbent bond. It is low where closed shells touch, and higher where electrons are shared. Its place divides the distance into two radii.

| Pair | Distance (Å) | In the cell | Least density (e/Å³) | First radius (Å) | Second radius (Å) |
| --- | --- | --- | --- | --- | --- |
| Lu1–Lu3 | 3.335 | 2 | 0.123 | 1.67 | 1.67 |
| Lu2–Lu3 | 3.336 | 2 | 0.121 | 1.70 | 1.63 |
| Lu1–Lu3 | 3.345 | 4 | 0.121 | 1.67 | 1.67 |
| Lu2–Lu3 | 3.346 | 4 | 0.120 | 1.67 | 1.67 |
| Lu2–Lu3 | 3.361 | 2 | 0.118 | 1.68 | 1.68 |
| Lu1–Lu3 | 3.362 | 2 | 0.117 | 1.68 | 1.68 |
| Lu3–Lu3 | 3.469 | 2 | 0.138 | 1.73 | 1.73 |
| Lu2–Lu2 | 3.488 | 2 | 0.118 | 1.74 | 1.74 |
| Lu1–Lu1 | 3.489 | 2 | 0.119 | 1.74 | 1.74 |
| Lu1–Lu2 | 3.521 | 2 | 0.130 | 1.76 | 1.76 |
| Lu2–Mg3 | 3.214 | 2 | 0.128 | 1.83 | 1.38 |
| Lu1–Mg2 | 3.215 | 2 | 0.127 | 1.83 | 1.38 |
| Lu2–Mg3 | 3.242 | 4 | 0.114 | 1.82 | 1.43 |
| Lu1–Mg2 | 3.244 | 4 | 0.113 | 1.80 | 1.44 |
| Lu2–Mg3 | 3.304 | 2 | 0.099 | 1.82 | 1.49 |
| Lu1–Mg2 | 3.307 | 2 | 0.099 | 1.82 | 1.49 |
| Lu3–Mg3 | 3.345 | 2 | 0.123 | 1.87 | 1.47 |
| Lu3–Mg2 | 3.349 | 2 | 0.123 | 1.88 | 1.47 |
| Eu8–Mg3 | 3.359 | 2 | 0.092 | 1.81 | 1.55 |
| Eu6–Mg2 | 3.364 | 2 | 0.092 | 1.82 | 1.55 |
| Eu1–Mg1 | 3.373 | 4 | 0.088 | 1.79 | 1.59 |
| Eu9–Mg1 | 3.384 | 4 | 0.087 | 1.79 | 1.59 |
| Eu1–Mg1 | 3.430 | 2 | 0.087 | 1.78 | 1.65 |
| Eu9–Mg1 | 3.454 | 2 | 0.086 | 1.80 | 1.66 |
| Eu8–Mg3 | 3.462 | 4 | 0.086 | 1.80 | 1.66 |
| Eu6–Mg2 | 3.469 | 4 | 0.085 | 1.80 | 1.67 |
| Eu9–Mg1 | 3.470 | 2 | 0.086 | 1.77 | 1.70 |
| Eu1–Mg1 | 3.473 | 2 | 0.085 | 1.77 | 1.70 |
| Eu8–Mg3 | 3.674 | 2 | 0.075 | 1.80 | 1.87 |
| Eu6–Mg2 | 3.686 | 2 | 0.074 | 1.81 | 1.88 |
| Eu8–Lu2 | 3.652 | 2 | 0.072 | 1.86 | 1.79 |
| Eu6–Lu1 | 3.670 | 2 | 0.075 | 1.83 | 1.83 |
| Eu1–Eu5 | 3.806 | 4 | 0.062 | 1.90 | 1.90 |
| Eu8–Eu9 | 3.807 | 4 | 0.061 | 1.90 | 1.90 |
| Eu8–Eu8 | 3.810 | 2 | 0.060 | 1.91 | 1.91 |
| Eu6–Eu6 | 3.818 | 2 | 0.058 | 1.91 | 1.91 |
| Eu8–Eu9 | 3.819 | 2 | 0.064 | 1.91 | 1.91 |
| Eu2–Eu4 | 3.832 | 4 | 0.062 | 1.92 | 1.92 |
| Eu4–Eu6 | 3.832 | 4 | 0.061 | 1.92 | 1.92 |
| Eu2–Eu3 | 3.834 | 4 | 0.061 | 1.92 | 1.92 |
| Eu4–Eu6 | 3.839 | 2 | 0.066 | 1.92 | 1.92 |
| Eu5–Eu7 | 3.840 | 4 | 0.061 | 1.92 | 1.92 |
| Eu3–Eu7 | 3.842 | 4 | 0.060 | 1.92 | 1.92 |
| Eu1–Eu5 | 3.867 | 2 | 0.062 | 1.93 | 1.93 |
| Eu1–Eu5 | 3.884 | 2 | 0.061 | 1.94 | 1.94 |
| Eu2–Eu4 | 3.890 | 2 | 0.063 | 1.95 | 1.95 |
| Eu2–Eu3 | 3.901 | 2 | 0.063 | 1.95 | 1.95 |
| Eu2–Eu3 | 3.905 | 2 | 0.062 | 1.95 | 1.95 |
| Eu5–Eu7 | 3.907 | 2 | 0.063 | 1.95 | 1.95 |
| Eu5–Eu7 | 3.910 | 2 | 0.063 | 1.96 | 1.96 |
| Eu3–Eu7 | 3.911 | 4 | 0.060 | 1.96 | 1.96 |
| Eu2–Eu4 | 3.913 | 2 | 0.061 | 1.96 | 1.96 |
| Eu9–Eu9 | 3.917 | 2 | 0.060 | 1.96 | 1.96 |
| Eu1–Eu9 | 3.918 | 2 | 0.056 | 1.96 | 1.96 |
| Eu8–Eu9 | 3.931 | 2 | 0.057 | 1.97 | 1.97 |
| Eu4–Eu4 | 3.935 | 2 | 0.062 | 1.97 | 1.97 |
| Eu1–Eu1 | 3.940 | 2 | 0.058 | 1.97 | 1.97 |
| Eu2–Eu2 | 3.957 | 2 | 0.063 | 1.98 | 1.98 |
| Eu5–Eu5 | 3.957 | 2 | 0.065 | 1.98 | 1.98 |
| Eu4–Eu6 | 3.960 | 2 | 0.058 | 1.98 | 1.98 |
| Eu7–Eu7 | 3.960 | 2 | 0.062 | 1.98 | 1.98 |
| Eu3–Eu3 | 3.961 | 4 | 0.062 | 1.98 | 1.98 |
| Eu7–Eu7 | 3.961 | 2 | 0.062 | 1.98 | 1.98 |
| Eu2–Eu2 | 3.964 | 2 | 0.063 | 1.98 | 1.98 |
| Eu5–Eu5 | 3.964 | 2 | 0.065 | 1.98 | 1.98 |
| Eu1–Eu1 | 3.981 | 2 | 0.058 | 1.99 | 1.99 |
| Eu4–Eu4 | 3.987 | 2 | 0.063 | 1.99 | 1.99 |
| Eu9–Eu9 | 4.005 | 2 | 0.061 | 2.00 | 2.00 |
| Eu6–Eu6 | 4.108 | 2 | 0.056 | 2.05 | 2.05 |
| Eu8–Eu8 | 4.117 | 2 | 0.058 | 2.06 | 2.06 |

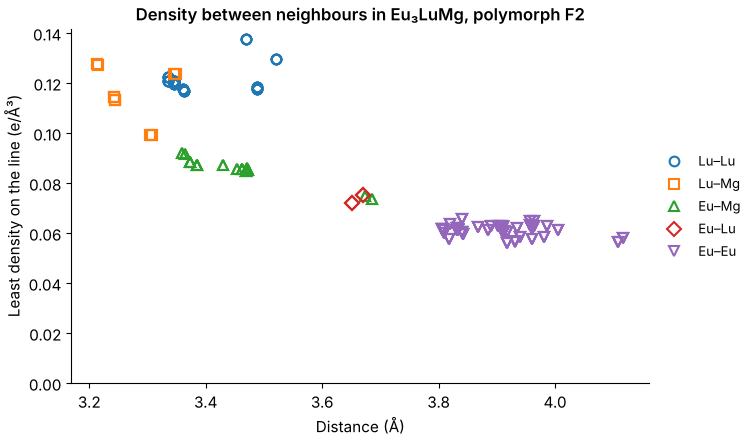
The least electron density on the straight line between each pair of neighbours, against their distance.

This is the density in e/Å³ along the densest contact of each pair of elements, against the share of the way from the first atom to the second.

| Share | Lu–Lu, 3.47 Å | Lu–Mg, 3.21 Å | Eu–Mg, 3.36 Å | Eu–Lu, 3.67 Å | Eu–Eu, 3.84 Å |
| --- | --- | --- | --- | --- | --- |
| 0.15 | 9.82 | 12.9 | 10.1 | 7.1 | 6.03 |
| 0.20 | 3.42 | 4.59 | 3.65 | 2.76 | 2.35 |
| 0.25 | 1.23 | 1.77 | 1.67 | 1.16 | 0.93 |
| 0.30 | 0.473 | 0.697 | 0.732 | 0.469 | 0.364 |
| 0.35 | 0.23 | 0.313 | 0.328 | 0.204 | 0.16 |
| 0.40 | 0.161 | 0.182 | 0.168 | 0.112 | 0.0912 |
| 0.45 | 0.142 | 0.142 | 0.111 | 0.082 | 0.0699 |
| 0.50 | 0.138 | 0.131 | 0.0939 | 0.0752 | 0.0655 |
| 0.55 | 0.142 | 0.128 | 0.0921 | 0.0791 | 0.0703 |
| 0.60 | 0.161 | 0.128 | 0.0952 | 0.0956 | 0.0921 |
| 0.65 | 0.23 | 0.131 | 0.101 | 0.149 | 0.162 |
| 0.70 | 0.474 | 0.151 | 0.119 | 0.329 | 0.369 |
| 0.75 | 1.23 | 0.267 | 0.206 | 0.911 | 0.938 |
| 0.80 | 3.42 | 0.846 | 0.658 | 2.71 | 2.36 |
| 0.85 | 9.82 | 3.56 | 2.92 | 8.05 | 6.03 |

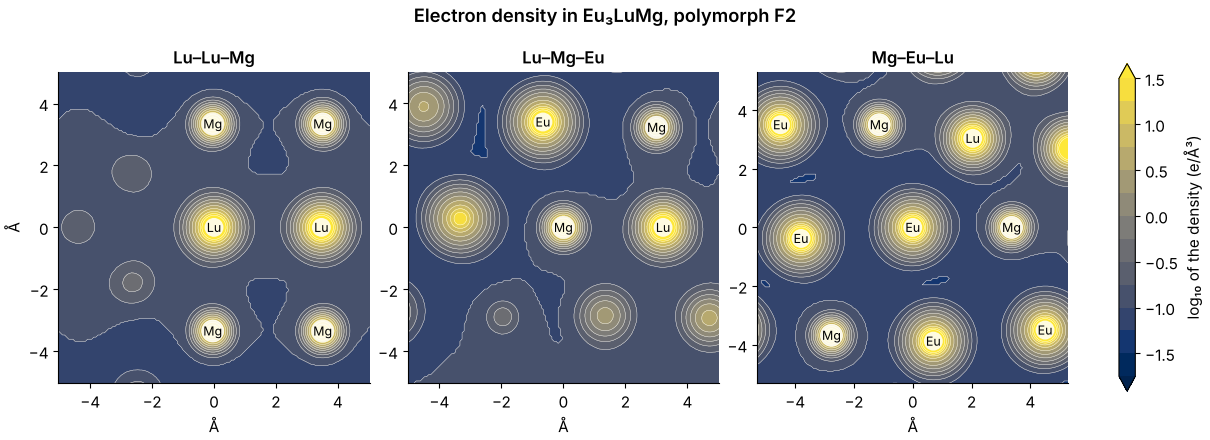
The density of all electrons in planes through Lu–Lu–Mg, Lu–Mg–Eu and Mg–Eu–Lu, with contours a quarter of a decade apart. Atoms within 0.35 Å of a plane are labelled.

The electron localisation function, ELF, is near 1 where electrons pair, 0.5 in a uniform gas, and near 0 between closed shells. It was found from the smooth valence orbitals, as the mean of the two spins', on a grid of 36×36×210 points, so it is only qualitative near a nucleus, and means nothing inside the cores. These are its values along the same lines.

| Share | Lu–Lu | Lu–Mg | Eu–Mg | Eu–Lu | Eu–Eu |
| --- | --- | --- | --- | --- | --- |
| 0.25 | 0.45 | 0.52 | 0.74 | 0.71 | 0.67 |
| 0.30 | 0.24 | 0.33 | 0.60 | 0.50 | 0.45 |
| 0.35 | 0.12 | 0.16 | 0.33 | 0.20 | 0.17 |
| 0.40 | 0.15 | 0.11 | 0.12 | 0.08 | 0.09 |
| 0.45 | 0.29 | 0.18 | 0.09 | 0.09 | 0.10 |
| 0.50 | 0.37 | 0.37 | 0.17 | 0.12 | 0.13 |
| 0.55 | 0.29 | 0.54 | 0.35 | 0.12 | 0.10 |
| 0.60 | 0.15 | 0.62 | 0.50 | 0.08 | 0.09 |
| 0.65 | 0.12 | 0.62 | 0.54 | 0.08 | 0.19 |
| 0.70 | 0.24 | 0.54 | 0.49 | 0.20 | 0.46 |
| 0.75 | 0.45 | 0.38 | 0.35 | 0.43 | 0.67 |

| Pair | Mean ELF where the density is least |
| --- | --- |
| Lu–Lu | 0.22 |
| Lu–Mg | 0.50 |
| Eu–Mg | 0.26 |
| Eu–Lu | 0.11 |
| Eu–Eu | 0.14 |

Only the outer shell of Mg counts in this ELF, which raises it beside that element even where a bond is ionic. A high value there doesn't show covalent bonding.

Its maxima above 0.6 that lie over 0.45 Å from every nucleus mark bonding pairs, lone pairs, or the closed outer shell of an anion or a cation. One this close to a heavy atom can lie inside its core. In a void with almost no density the function is unreliable. This is the highest beside each site.

| Nearest site | ELF | Fractional position | Distance (Å) | Next nearest | Its distance (Å) |
| --- | --- | --- | --- | --- | --- |
| Lu3 | 0.80 | 0.222 0.500 0.438 | 2.25 | Lu3 | 2.27 |
| Eu1 | 0.80 | 0.306 0.778 0.100 | 0.66 | Mg1 | 3.03 |
| Eu8 | 0.80 | 0.889 0.694 0.295 | 0.64 | Lu2 | 3.04 |
| Eu6 | 0.79 | 0.028 0.722 0.581 | 0.70 | Lu1 | 2.98 |
| Eu4 | 0.79 | 0.083 0.278 0.700 | 0.65 | Eu2 | 3.36 |
| Eu5 | 0.79 | 0.167 0.333 0.005 | 0.67 | Eu5 | 3.29 |
| Eu9 | 0.79 | 0.333 0.861 0.190 | 0.66 | Mg1 | 2.83 |
| Eu2 | 0.79 | 0.111 0.667 0.748 | 0.66 | Eu4 | 3.25 |
| Eu3 | 0.79 | 0.750 0.667 0.848 | 0.67 | Eu3 | 3.33 |
| Eu7 | 0.79 | 0.278 0.667 0.914 | 0.66 | Eu7 | 3.36 |
| Mg1 | 0.78 | 0.278 0.250 0.090 | 1.63 | Eu1 | 2.68 |
| Mg3 | 0.76 | 0.944 0.306 0.376 | 1.39 | Lu2 | 2.21 |
| Mg2 | 0.76 | 0.000 0.306 0.505 | 1.31 | Lu1 | 2.22 |
| Lu2 | 0.65 | 0.194 0.000 0.395 | 2.26 | Lu3 | 2.26 |
| Lu1 | 0.65 | 0.250 0.000 0.486 | 2.23 | Lu1 | 2.28 |

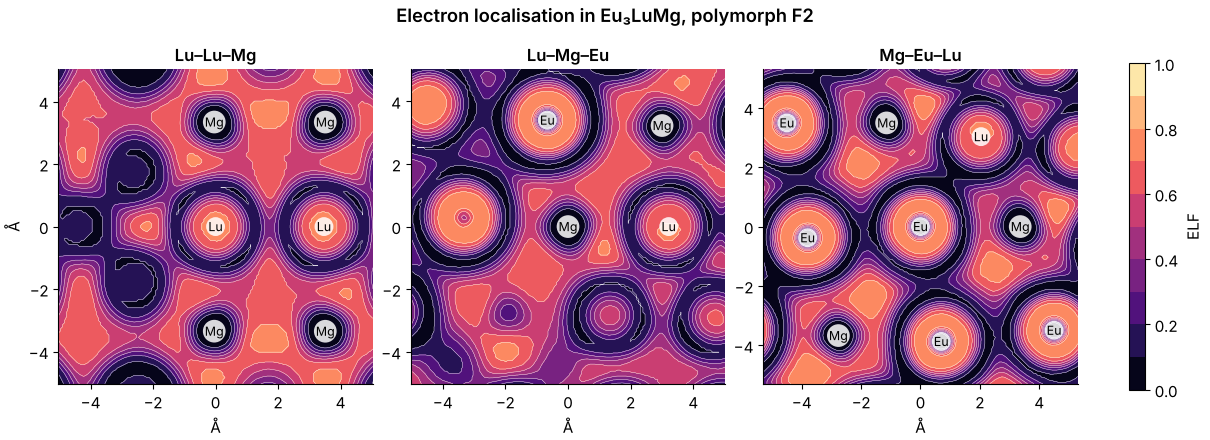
The electron localisation function of the valence electrons in planes through Lu–Lu–Mg, Lu–Mg–Eu and Mg–Eu–Lu. Atoms within 0.35 Å of a plane are labelled, and values inside their cores mean nothing. Any specks or ragged edges where the density is low are numerical noise.

VASP averages an electron's electrostatic energy in the smooth density over a small sphere round each nucleus. Between atoms of one element, a lower energy tends to bind the core electrons more tightly. It isn't a core level, which also feels exchange and correlation, and the true shape of the atom's own shells inside its sphere. So calculated core levels can split by more or less. These are VASP's values in eV, with the atoms in order of atomic number.

```
 average (electrostatic) potential at core
       1 -40.8513       2 -40.5632       3 -40.5624       4 -40.8513       5 -40.5632
       6 -40.5624       7 -92.3594       8 -92.4908       9 -92.4171      10 -92.5146
      11 -92.4947      12 -92.3741      13 -92.4105      14 -92.3945      15 -92.3890
      16 -92.3594      17 -92.4908      18 -92.4171      19 -92.5147      20 -92.4947
      21 -92.3741      22 -92.4105      23 -92.3946      24 -92.3890      25 -39.6746
      26 -39.6766      27 -39.4759      28 -39.6746      29 -39.6766      30 -39.4759
```

| Site | Energy at the core (eV) | Below the element's mean (eV) | Madelung potential of the Bader charges (V) |
| --- | --- | --- | --- |
| Eu1 | -92.359 | -0.07 | -6.62 |
| Eu2 | -92.491 | +0.06 | +2.24 |
| Eu3 | -92.417 | -0.01 | +0.57 |
| Eu4 | -92.515 | +0.09 | +4.42 |
| Eu5 | -92.495 | +0.07 | -0.70 |
| Eu6 | -92.374 | -0.05 | +0.84 |
| Eu7 | -92.410 | -0.02 | -0.49 |
| Eu8 | -92.395 | -0.03 | -1.45 |
| Eu9 | -92.389 | -0.04 | -4.11 |
| Lu1 | -39.675 | +0.07 | -2.28 |
| Lu2 | -39.677 | +0.07 | -3.10 |
| Lu3 | -39.476 | -0.13 | -2.29 |
| Mg1 | -40.851 | +0.19 | +3.30 |
| Mg2 | -40.563 | -0.10 | +2.99 |
| Mg3 | -40.562 | -0.10 | +1.61 |

The Madelung potentials are Ewald sums over point charges at the other nuclei. A higher one binds electrons more tightly, but it leaves out the atom's own charge and the shapes of its neighbours, so it need not follow small shifts. Their energy, E = ½ Σ qV, is -0.35 eV per atom with the Bader charges.

Maxima of the density away from the nuclei hold 0.024 electrons per atom, which are counted for no atom.
